# Local structure and the atoms' vibrations: CsPoF3, polymorph S39

The nominal charges in CsPoF3 are Cs +1, Po +2 and F -1.

The potential here is PET-MAD (pet-mad-s v1.6.0), an open one that learned r²SCAN and covers these elements. It has no spin–orbit coupling, and no bar covers that. Po is given a mass of 208.98, and the heat and damage of radioactive decay are left out.

Total scattering and X-ray absorption fine structure see distances between atoms, blurred by vibration. Neighbours tend to move together, so the blur is less than their separate motions would give. For two atoms joined by the unit vector d, the mean square relative displacement is σ² = d·U₁·d + d·U₂·d − 2⟨(d·u₁)(d·u₂)⟩, where U is an atom's own mean square displacement and the last term is summed over all the phonons with their phases.

## Polymorph S39

The phonons are PET-MAD's, from a supercell of 240 atoms and a mesh of 10×8×4 wave vectors. Distances are those of its static structure, with no thermal expansion.

### Near contacts

Each row is a set of contacts that symmetry makes equal, in the first shell of its two elements. Two elements are listed if their shortest distance is within 1.25 times the larger of their nearest-neighbour distances. A shell ends at the widest gap in their distances that begins within 1.35 times the shortest. σ² is in Å². The last column is the share of the two atoms' separate motion at 300 K that their moving together removes.

| Pair | Length (Å) | In the primitive cell | σ² at 20 K | σ² at 100 K | σ² at 200 K | σ² at 300 K | σ² at 450 K | σ² at 600 K | Correlation |
| --- | --- | --- | --- | --- | --- | --- | --- | --- | --- |
| Cs–F | 2.911 | 1 | 0.0057 | 0.0083 | 0.0137 | 0.0195 | 0.0287 | 0.0379 | 65% |
| Cs–F | 2.926 | 1 | 0.0059 | 0.0081 | 0.0131 | 0.0187 | 0.0274 | 0.0362 | 66% |
| Cs–F | 2.931 | 1 | 0.0057 | 0.0085 | 0.0141 | 0.0201 | 0.0296 | 0.0391 | 63% |
| Cs–F | 2.955 | 1 | 0.0062 | 0.0087 | 0.0143 | 0.0204 | 0.0300 | 0.0397 | 63% |
| Cs–F | 2.956 | 1 | 0.0057 | 0.0082 | 0.0134 | 0.0192 | 0.0281 | 0.0371 | 66% |
| Cs–F | 2.962 | 1 | 0.0064 | 0.0095 | 0.0160 | 0.0230 | 0.0338 | 0.0448 | 58% |
| Cs–F | 2.964 | 1 | 0.0065 | 0.0097 | 0.0163 | 0.0235 | 0.0347 | 0.0459 | 64% |
| Cs–F | 2.972 | 1 | 0.0067 | 0.0099 | 0.0167 | 0.0241 | 0.0355 | 0.0471 | 56% |
| Cs–F | 2.974 | 1 | 0.0066 | 0.0099 | 0.0167 | 0.0242 | 0.0356 | 0.0471 | 61% |
| Cs–F | 2.981 | 1 | 0.0059 | 0.0087 | 0.0144 | 0.0206 | 0.0302 | 0.0400 | 62% |
| Cs–F | 2.984 | 1 | 0.0062 | 0.0096 | 0.0162 | 0.0234 | 0.0344 | 0.0456 | 61% |
| Cs–F | 2.988 | 1 | 0.0063 | 0.0098 | 0.0165 | 0.0238 | 0.0351 | 0.0465 | 61% |
| Cs–F | 2.993 | 1 | 0.0069 | 0.0101 | 0.0169 | 0.0243 | 0.0358 | 0.0475 | 61% |
| Cs–F | 3.003 | 1 | 0.0071 | 0.0108 | 0.0183 | 0.0265 | 0.0391 | 0.0518 | 55% |
| Cs–F | 3.011 | 1 | 0.0070 | 0.0115 | 0.0198 | 0.0287 | 0.0424 | 0.0562 | 57% |
| Cs–F | 3.027 | 1 | 0.0070 | 0.0104 | 0.0176 | 0.0254 | 0.0374 | 0.0495 | 58% |
| Cs–F | 3.034 | 1 | 0.0072 | 0.0119 | 0.0207 | 0.0300 | 0.0444 | 0.0589 | 56% |
| Cs–F | 3.039 | 1 | 0.0075 | 0.0111 | 0.0188 | 0.0273 | 0.0403 | 0.0534 | 52% |
| Cs–F | 3.043 | 1 | 0.0074 | 0.0108 | 0.0184 | 0.0265 | 0.0391 | 0.0519 | 53% |
| Cs–F | 3.052 | 1 | 0.0068 | 0.0108 | 0.0184 | 0.0266 | 0.0393 | 0.0521 | 58% |
| Cs–F | 3.055 | 1 | 0.0070 | 0.0110 | 0.0188 | 0.0273 | 0.0402 | 0.0533 | 60% |
| Cs–F | 3.056 | 1 | 0.0073 | 0.0116 | 0.0200 | 0.0290 | 0.0428 | 0.0568 | 50% |
| Cs–F | 3.059 | 1 | 0.0091 | 0.0150 | 0.0265 | 0.0388 | 0.0575 | 0.0763 | 55% |
| Cs–F | 3.064 | 1 | 0.0078 | 0.0121 | 0.0209 | 0.0304 | 0.0450 | 0.0597 | 54% |
| Cs–F | 3.066 | 1 | 0.0078 | 0.0120 | 0.0207 | 0.0301 | 0.0444 | 0.0589 | 53% |
| Cs–F | 3.072 | 1 | 0.0077 | 0.0117 | 0.0201 | 0.0292 | 0.0432 | 0.0572 | 41% |
| Cs–F | 3.080 | 1 | 0.0082 | 0.0138 | 0.0243 | 0.0354 | 0.0525 | 0.0696 | 55% |
| Cs–F | 3.081 | 1 | 0.0077 | 0.0119 | 0.0204 | 0.0296 | 0.0438 | 0.0580 | 42% |
| Cs–F | 3.094 | 1 | 0.0085 | 0.0148 | 0.0264 | 0.0386 | 0.0572 | 0.0760 | 54% |
| Cs–F | 3.110 | 1 | 0.0081 | 0.0140 | 0.0248 | 0.0362 | 0.0536 | 0.0712 | 53% |
| Cs–F | 3.113 | 1 | 0.0098 | 0.0170 | 0.0305 | 0.0448 | 0.0665 | 0.0883 | 47% |
| Cs–F | 3.126 | 1 | 0.0090 | 0.0164 | 0.0295 | 0.0433 | 0.0643 | 0.0854 | 52% |
| Cs–F | 3.128 | 1 | 0.0082 | 0.0141 | 0.0250 | 0.0366 | 0.0542 | 0.0720 | 43% |
| Cs–F | 3.132 | 1 | 0.0089 | 0.0143 | 0.0253 | 0.0369 | 0.0547 | 0.0726 | 40% |
| Cs–F | 3.133 | 1 | 0.0084 | 0.0146 | 0.0260 | 0.0380 | 0.0564 | 0.0749 | 49% |
| Cs–F | 3.139 | 1 | 0.0090 | 0.0149 | 0.0263 | 0.0385 | 0.0571 | 0.0758 | 38% |
| Cs–F | 3.140 | 1 | 0.0083 | 0.0146 | 0.0260 | 0.0380 | 0.0563 | 0.0747 | 42% |
| Cs–F | 3.143 | 1 | 0.0090 | 0.0147 | 0.0259 | 0.0379 | 0.0562 | 0.0746 | 33% |
| Cs–F | 3.148 | 1 | 0.0076 | 0.0138 | 0.0244 | 0.0356 | 0.0528 | 0.0701 | 32% |
| Cs–F | 3.150 | 1 | 0.0092 | 0.0152 | 0.0270 | 0.0394 | 0.0585 | 0.0777 | 33% |
| Cs–F | 3.152 | 1 | 0.0092 | 0.0174 | 0.0314 | 0.0462 | 0.0686 | 0.0911 | 51% |
| Cs–F | 3.220 | 1 | 0.0088 | 0.0163 | 0.0293 | 0.0429 | 0.0637 | 0.0846 | 21% |
| Cs–F | 3.235 | 1 | 0.0092 | 0.0172 | 0.0310 | 0.0456 | 0.0677 | 0.0900 | 37% |
| Cs–F | 3.243 | 1 | 0.0100 | 0.0183 | 0.0333 | 0.0489 | 0.0727 | 0.0966 | 31% |
| Cs–F | 3.249 | 1 | 0.0093 | 0.0179 | 0.0325 | 0.0477 | 0.0709 | 0.0942 | 36% |
| Cs–F | 3.260 | 1 | 0.0099 | 0.0181 | 0.0328 | 0.0482 | 0.0717 | 0.0953 | 32% |
| Cs–F | 3.262 | 1 | 0.0088 | 0.0163 | 0.0292 | 0.0429 | 0.0637 | 0.0846 | 22% |
| Cs–F | 3.271 | 1 | 0.0081 | 0.0158 | 0.0284 | 0.0417 | 0.0618 | 0.0821 | 19% |
| Cs–F | 3.275 | 1 | 0.0087 | 0.0161 | 0.0290 | 0.0425 | 0.0630 | 0.0837 | 21% |
| Cs–F | 3.277 | 1 | 0.0093 | 0.0177 | 0.0321 | 0.0472 | 0.0702 | 0.0933 | 16% |
| Cs–F | 3.327 | 1 | 0.0069 | 0.0145 | 0.0262 | 0.0384 | 0.0570 | 0.0757 | 21% |
| Cs–F | 3.327 | 1 | 0.0078 | 0.0152 | 0.0273 | 0.0400 | 0.0594 | 0.0789 | 23% |
| Cs–F | 3.340 | 1 | 0.0070 | 0.0153 | 0.0277 | 0.0406 | 0.0603 | 0.0801 | 18% |
| Cs–F | 3.343 | 1 | 0.0077 | 0.0148 | 0.0266 | 0.0389 | 0.0577 | 0.0766 | 24% |
| Cs–F | 3.356 | 1 | 0.0078 | 0.0191 | 0.0354 | 0.0522 | 0.0777 | 0.1033 | 11% |
| Cs–F | 3.439 | 1 | 0.0105 | 0.0227 | 0.0421 | 0.0622 | 0.0926 | 0.1231 | 10% |
| Cs–F | 3.439 | 1 | 0.0102 | 0.0220 | 0.0407 | 0.0601 | 0.0895 | 0.1190 | 11% |
| Cs–F | 3.460 | 1 | 0.0109 | 0.0242 | 0.0450 | 0.0666 | 0.0992 | 0.1319 | 6% |
| Cs–F | 3.477 | 1 | 0.0112 | 0.0260 | 0.0487 | 0.0721 | 0.1074 | 0.1429 | 8% |
| Cs–F | 3.518 | 1 | 0.0075 | 0.0175 | 0.0322 | 0.0473 | 0.0704 | 0.0935 | 6% |
| Po–F | 2.046 | 1 | 0.0019 | 0.0020 | 0.0021 | 0.0024 | 0.0031 | 0.0038 | 95% |
| Po–F | 2.046 | 1 | 0.0019 | 0.0020 | 0.0021 | 0.0024 | 0.0031 | 0.0038 | 95% |
| Po–F | 2.116 | 1 | 0.0022 | 0.0023 | 0.0026 | 0.0031 | 0.0040 | 0.0051 | 90% |
| Po–F | 2.126 | 1 | 0.0023 | 0.0024 | 0.0027 | 0.0033 | 0.0043 | 0.0055 | 90% |
| Po–F | 2.149 | 1 | 0.0025 | 0.0025 | 0.0029 | 0.0036 | 0.0048 | 0.0061 | 90% |
| Po–F | 2.149 | 1 | 0.0025 | 0.0025 | 0.0029 | 0.0036 | 0.0048 | 0.0060 | 90% |
| Po–F | 2.155 | 1 | 0.0025 | 0.0026 | 0.0029 | 0.0036 | 0.0048 | 0.0062 | 90% |
| Po–F | 2.157 | 1 | 0.0025 | 0.0026 | 0.0030 | 0.0036 | 0.0048 | 0.0062 | 90% |
| Po–F | 2.163 | 1 | 0.0028 | 0.0033 | 0.0043 | 0.0057 | 0.0079 | 0.0103 | 87% |
| Po–F | 2.164 | 1 | 0.0026 | 0.0027 | 0.0033 | 0.0041 | 0.0055 | 0.0070 | 88% |
| Po–F | 2.166 | 1 | 0.0029 | 0.0034 | 0.0045 | 0.0059 | 0.0082 | 0.0106 | 86% |
| Po–F | 2.168 | 1 | 0.0026 | 0.0028 | 0.0033 | 0.0042 | 0.0057 | 0.0073 | 88% |
| Po–F | 2.179 | 1 | 0.0028 | 0.0030 | 0.0036 | 0.0046 | 0.0063 | 0.0082 | 87% |
| Po–F | 2.188 | 1 | 0.0028 | 0.0030 | 0.0037 | 0.0047 | 0.0065 | 0.0083 | 86% |
| Po–F | 2.190 | 1 | 0.0027 | 0.0029 | 0.0035 | 0.0044 | 0.0060 | 0.0077 | 87% |
| Po–F | 2.197 | 1 | 0.0028 | 0.0030 | 0.0036 | 0.0046 | 0.0063 | 0.0081 | 87% |
| Po–F | 2.221 | 1 | 0.0030 | 0.0031 | 0.0039 | 0.0050 | 0.0069 | 0.0089 | 86% |
| Po–F | 2.227 | 1 | 0.0030 | 0.0032 | 0.0040 | 0.0051 | 0.0071 | 0.0092 | 86% |
| Po–F | 2.246 | 1 | 0.0033 | 0.0036 | 0.0047 | 0.0062 | 0.0088 | 0.0114 | 86% |
| Po–F | 2.261 | 1 | 0.0034 | 0.0038 | 0.0050 | 0.0066 | 0.0093 | 0.0121 | 85% |
| Po–F | 2.262 | 1 | 0.0034 | 0.0038 | 0.0050 | 0.0067 | 0.0094 | 0.0123 | 85% |
| Po–F | 2.266 | 1 | 0.0034 | 0.0038 | 0.0051 | 0.0068 | 0.0095 | 0.0124 | 83% |
| Po–F | 2.296 | 1 | 0.0040 | 0.0050 | 0.0073 | 0.0101 | 0.0146 | 0.0191 | 73% |
| Po–F | 2.308 | 1 | 0.0042 | 0.0054 | 0.0080 | 0.0112 | 0.0161 | 0.0212 | 70% |

Where a shell is narrow, a measurement sees its thermal σ² and the static variance of its lengths added together. By kind, and split at any gap of over 0.2 Å, these are:

| Pair | Contacts in the primitive cell | Mean length (Å) | Static variance (Å²) | Thermal σ² at 20 K (Å²) | At 300 K | Range of lengths (Å) | Range of σ² at 300 K |
| --- | --- | --- | --- | --- | --- | --- | --- |
| Cs–F | 60 | 3.138 | 0.0236 | 0.0079 | 0.0360 | 2.911 to 3.518 | 0.0187 to 0.0721 |
| Po–F | 24 | 2.185 | 0.0044 | 0.0028 | 0.0051 | 2.046 to 2.308 | 0.0024 to 0.0112 |

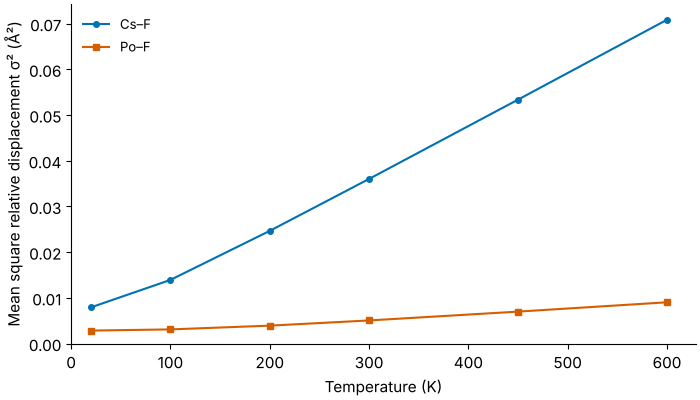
The mean σ² of each kind of near contact in S39. A stiff bond has a small value that rises slowly.

### Pair distribution

Every pair within 13.5 Å adds a Gaussian of variance σ² at its distance. With ρᵢⱼ(r) the pairs of two elements per Å and per atom, each counted from both of its atoms, ρ the atoms per Å³ and w an element's weight, G(r) = Σ wᵢ·wⱼ·ρᵢⱼ(r)/(⟨w⟩²·r) − 4πr·ρ. Here ρ = 1/24.808. For X-rays w is taken as the atomic number. At 300 K, in 1/Å²:

| r (Å) | X-rays |
| --- | --- |
| 1.20 | −0.61 |
| 1.30 | −0.66 |
| 1.40 | −0.71 |
| 1.50 | −0.76 |
| 1.60 | −0.81 |
| 1.70 | −0.86 |
| 1.80 | −0.91 |
| 1.90 | −0.96 |
| 2.00 | −0.75 |
| 2.10 | 0.10 |
| 2.20 | 0.43 |
| 2.30 | −0.51 |
| 2.40 | −0.99 |
| 2.50 | −1.01 |
| 2.60 | −0.89 |
| 2.70 | −0.80 |
| 2.80 | −0.57 |
| 2.90 | 1.21 |
| 3.00 | 1.63 |
| 3.10 | −0.37 |
| 3.20 | −0.82 |
| 3.30 | −1.04 |
| 3.40 | −1.23 |
| 3.50 | −1.35 |
| 3.60 | −1.24 |
| 3.70 | −0.44 |
| 3.80 | 0.32 |
| 3.90 | 1.03 |
| 4.00 | 2.18 |
| 4.10 | 2.70 |
| 4.20 | 2.41 |
| 4.30 | 1.84 |
| 4.40 | 1.37 |
| 4.50 | 1.04 |
| 4.60 | 0.72 |
| 4.70 | 0.33 |
| 4.80 | −0.07 |
| 4.90 | −0.44 |
| 5.00 | −0.74 |
| 5.10 | −0.85 |
| 5.20 | −0.82 |
| 5.30 | −0.75 |
| 5.40 | −0.74 |
| 5.50 | −0.80 |
| 5.60 | −0.86 |
| 5.70 | −0.80 |
| 5.80 | −0.56 |
| 5.90 | −0.33 |
| 6.00 | −0.31 |
| 6.10 | −0.46 |
| 6.20 | −0.51 |
| 6.30 | −0.33 |
| 6.40 | −0.03 |
| 6.50 | 0.19 |
| 6.60 | 0.20 |
| 6.70 | 0.01 |
| 6.80 | −0.22 |
| 6.90 | −0.31 |
| 7.00 | −0.27 |
| 7.10 | −0.24 |
| 7.20 | −0.23 |
| 7.30 | −0.17 |
| 7.40 | −0.04 |
| 7.50 | 0.26 |
| 7.60 | 0.83 |
| 7.70 | 1.53 |
| 7.80 | 2.02 |
| 7.90 | 2.13 |
| 8.00 | 1.93 |

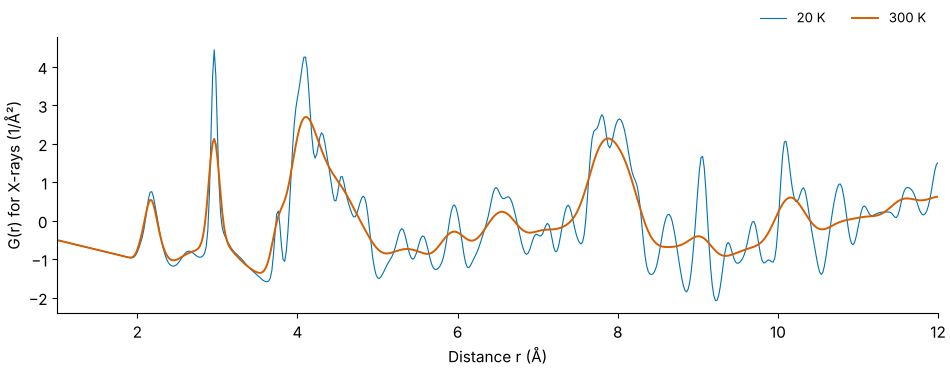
The reduced pair distribution function of S39 at 20 and 300 K, weighted for X-rays. The peaks' widths come from harmonic vibration alone, with no instrument's blur.

### Kinetic energies and isotopes

An atom's kinetic energy K is half of its share of every mode's energy, and its mean force constant is its mass times its mean square angular frequency. K exceeds the classical 3kT/2 by an amount that, when hot, goes as the force constant over the mass, so among one element's sites the stiffest draws the heavy isotopes most. Modes too soft to count elsewhere are given their classical energy here. For a nominal isotope one unit heavier than the element's mean mass m, whether or not it has one, ln β = (K/kT − 3/2)/(m + 1), to first order in the mass. For the first site below at 300 K that is (44.322/25.852 − 1.5)/(19.00 + 1) = 10.72×10⁻³. Between two phases at equilibrium the difference of their 1000 ln β is the vibrational part of the fractionation, per thousand. In the heaviest elements the nucleus's size matters more.

| Element | Atoms | Nearest neighbour (Å) | K at 20 K (meV) | K at 300 K | K at 600 K | Force constant (N/m) | 1000 ln β at 300 K | At 600 K |
| --- | --- | --- | --- | --- | --- | --- | --- | --- |
| F | 1 | 2.149 | 23.290 | 44.322 | 80.431 | 88 | 10.72 | 2.78 |
| F | 1 | 2.227 | 20.826 | 43.234 | 79.851 | 70 | 8.62 | 2.22 |
| F | 1 | 2.163 | 22.825 | 44.150 | 80.339 | 85 | 10.39 | 2.69 |
| F | 1 | 2.266 | 21.367 | 43.214 | 79.833 | 69 | 8.58 | 2.20 |
| F | 1 | 2.188 | 20.605 | 43.149 | 79.812 | 69 | 8.46 | 2.18 |
| F | 1 | 2.296 | 16.664 | 41.693 | 79.051 | 45 | 5.64 | 1.45 |
| F | 1 | 2.126 | 22.452 | 44.275 | 80.423 | 88 | 10.63 | 2.77 |
| F | 1 | 2.046 | 24.924 | 45.775 | 81.252 | 114 | 13.53 | 3.57 |
| F | 1 | 2.168 | 22.139 | 43.851 | 80.182 | 80 | 9.81 | 2.54 |
| F | 1 | 2.166 | 23.069 | 44.208 | 80.366 | 86 | 10.50 | 2.72 |
| F | 1 | 2.197 | 20.720 | 43.308 | 79.897 | 71 | 8.76 | 2.26 |
| F | 1 | 2.157 | 22.023 | 43.868 | 80.197 | 81 | 9.85 | 2.55 |
| F | 1 | 2.262 | 21.202 | 43.192 | 79.823 | 69 | 8.54 | 2.19 |
| F | 1 | 2.149 | 23.037 | 44.213 | 80.374 | 86 | 10.51 | 2.73 |
| F | 1 | 2.221 | 20.727 | 43.262 | 79.868 | 70 | 8.67 | 2.24 |
| F | 1 | 2.046 | 24.928 | 45.767 | 81.247 | 113 | 13.52 | 3.57 |
| F | 1 | 2.308 | 15.987 | 41.492 | 78.948 | 42 | 5.25 | 1.35 |
| F | 1 | 2.179 | 20.051 | 43.067 | 79.772 | 68 | 8.30 | 2.14 |
| F | 1 | 2.164 | 22.029 | 43.846 | 80.182 | 80 | 9.80 | 2.54 |
| F | 1 | 2.261 | 20.615 | 42.943 | 79.692 | 65 | 8.06 | 2.07 |
| F | 1 | 2.190 | 20.800 | 43.370 | 79.931 | 72 | 8.88 | 2.30 |
| F | 1 | 2.116 | 22.611 | 44.468 | 80.532 | 91 | 11.01 | 2.88 |
| F | 1 | 2.155 | 21.985 | 43.862 | 80.194 | 81 | 9.83 | 2.55 |
| F | 1 | 2.246 | 20.684 | 42.986 | 79.715 | 66 | 8.14 | 2.09 |
| Cs | 1 | 2.962 | 6.161 | 39.128 | 77.732 | 37 | 0.10 | 0.03 |
| Cs | 1 | 2.974 | 5.874 | 39.108 | 77.722 | 35 | 0.10 | 0.02 |
| Cs | 1 | 2.993 | 5.583 | 39.084 | 77.710 | 32 | 0.09 | 0.02 |
| Cs | 1 | 3.003 | 5.693 | 39.091 | 77.713 | 33 | 0.09 | 0.02 |
| Cs | 1 | 2.926 | 6.226 | 39.144 | 77.740 | 39 | 0.11 | 0.03 |
| Cs | 1 | 2.964 | 5.843 | 39.105 | 77.720 | 35 | 0.09 | 0.02 |
| Cs | 1 | 2.931 | 5.706 | 39.083 | 77.709 | 32 | 0.09 | 0.02 |
| Cs | 1 | 2.911 | 5.742 | 39.092 | 77.714 | 33 | 0.09 | 0.02 |
| Po | 1 | 2.046 | 12.594 | 41.224 | 78.828 | 427 | not calculated | not calculated |
| Po | 1 | 2.163 | 12.362 | 40.924 | 78.658 | 368 | not calculated | not calculated |
| Po | 1 | 2.855 | 7.533 | 39.376 | 77.856 | 100 | not calculated | not calculated |
| Po | 1 | 2.956 | 7.368 | 39.347 | 77.842 | 95 | not calculated | not calculated |
| Po | 1 | 2.166 | 12.355 | 40.902 | 78.646 | 364 | not calculated | not calculated |
| Po | 1 | 2.046 | 12.570 | 41.206 | 78.818 | 424 | not calculated | not calculated |
| Po | 1 | 2.782 | 7.416 | 39.352 | 77.844 | 96 | not calculated | not calculated |
| Po | 1 | 2.790 | 7.468 | 39.365 | 77.851 | 98 | not calculated | not calculated |

## Limits

As a test, six supercells were drawn from the harmonic phonons' own distribution of displacements, with zero-point motion. This is the rms force that the harmonic constants miss in them, as a share of the whole, at the first of 100, 300 and 600 K where it passes 40%. A large share need not shift an element's mean frequency much.

| T (K) | All atoms of S39 | F | Cs | Po |
| --- | --- | --- | --- | --- |
| 300 | 40% | 42% | 54% | 33% |
| 600 | 52% | 53% | 59% | 49% |

The motion is harmonic, so the peaks are symmetric. These values have no error bar of their own. In S39 52% of the rms force at 600 K isn't harmonic, so its values at that temperature and above are rough. For Cs in S39 54% of the rms force isn't harmonic at 300 K, so that element's motion is rough from there. No separate long-range electric term is added to the phonons, so the splitting of longitudinal from transverse optical modes is missing at Γ and rough near it. The Cs–F shell has no clear end, as the next distance after 3.518 Å is 3.718 Å. No neutron scattering length is tabulated for Po in pymatgen, so no G(r) is given for neutrons.
